# Inelastic neutron scattering: K12Mg4Zn3Sn5F36, polymorph S73

The nominal charges in K12Mg4Zn3Sn5F36 are K +1, Mg +2, Zn +2, Sn +2 and F -1.

The phonons here are calculated in the learned interatomic potential that was used for the structure search.

A neutron that creates a phonon loses that phonon's energy, so the scattering at each momentum transfer Q maps the spectrum. For one mode of angular frequency ω and eigenvector e, the strength is |Σ b·exp(−Q·U·Q/2)·(Q·e)/√m|²·(n + 1)·ħ/(2ω). Σ runs over the primitive cell's N atoms, b is the natural element's coherent scattering length in pymatgen's table, U the atom's mean square displacement, m its mass and n the mode's occupation. The dynamical matrix is taken at Q with the atoms' positions in its phases, so e already holds the phase factor through which the atoms interfere. S(Q, E) is the sum of the strengths in an energy bin, averaged over the directions of Q, and divided by N and by the bin's width. Modes under 0.1 THz are left out.

## Polymorph S73

The phonons are the learned potential's, from a supercell of 420 atoms. In each of 40 shells of Q, 0.25 1/Å thick, 100 vectors were drawn at random. The table gives S(Q, E) in thousandths of fm² per meV and atom, averaged over ranges of Q in 1/Å. Empty rows are skipped. Below the optical modes the scattering comes from few of the vectors, and is the least sure. Warming fills the low modes, but its thermal factor also weakens every one-phonon line, so the warm spectrum can lie under the cold one at high energies.

| Energy (meV) | 20 K, Q 0 to 2 | 20 K, Q 2 to 4 | 20 K, Q 4 to 6 | 20 K, Q 6 to 8 | 20 K, Q 8 to 10 | 300 K, Q 2 to 10 |
| --- | --- | --- | --- | --- | --- | --- |
| 0.0 to 1.8 | 0.9 | 9.6 | 5.6 | 12.9 | 55.9 | 110.8 |
| 1.8 to 3.5 | 0.8 | 18.1 | 33.4 | 76.8 | 86.8 | 197.0 |
| 3.5 to 5.3 | 1.8 | 28.0 | 67.8 | 121.8 | 151.7 | 243.9 |
| 5.3 to 7.0 | 2.2 | 31.6 | 71.0 | 133.2 | 176.1 | 213.2 |
| 7.0 to 8.8 | 2.7 | 41.7 | 95.9 | 174.1 | 226.0 | 233.8 |
| 8.8 to 10.5 | 3.0 | 44.5 | 105.2 | 195.2 | 251.7 | 224.4 |
| 10.5 to 12.3 | 2.9 | 40.8 | 101.2 | 177.9 | 230.6 | 182.4 |
| 12.3 to 14.0 | 2.8 | 36.7 | 90.4 | 158.5 | 211.6 | 148.8 |
| 14.0 to 15.8 | 3.3 | 35.7 | 91.9 | 160.7 | 219.9 | 138.2 |
| 15.8 to 17.5 | 3.5 | 34.6 | 84.9 | 150.7 | 205.7 | 121.4 |
| 17.5 to 19.3 | 3.5 | 31.7 | 76.4 | 135.7 | 185.8 | 102.8 |
| 19.3 to 21.0 | 3.8 | 30.9 | 73.3 | 131.4 | 183.0 | 93.5 |
| 21.0 to 22.8 | 3.6 | 26.2 | 64.8 | 112.5 | 155.7 | 77.2 |
| 22.8 to 24.5 | 3.5 | 25.4 | 62.1 | 109.0 | 150.9 | 71.1 |
| 24.5 to 26.3 | 3.5 | 22.8 | 56.0 | 100.4 | 137.9 | 62.2 |
| 26.3 to 28.1 | 2.8 | 16.8 | 43.3 | 75.6 | 103.7 | 44.9 |
| 28.1 to 29.8 | 2.9 | 15.6 | 39.4 | 69.5 | 96.5 | 40.5 |
| 29.8 to 31.6 | 2.6 | 14.2 | 34.9 | 63.3 | 87.0 | 35.7 |
| 31.6 to 33.3 | 3.0 | 15.2 | 36.4 | 66.6 | 91.6 | 36.8 |
| 33.3 to 35.1 | 2.3 | 12.7 | 30.8 | 53.5 | 77.1 | 30.9 |
| 35.1 to 36.8 | 1.7 | 9.7 | 23.7 | 42.4 | 60.2 | 23.0 |
| 36.8 to 38.6 | 1.3 | 9.0 | 21.3 | 39.2 | 54.3 | 21.5 |
| 38.6 to 40.3 | 1.2 | 9.6 | 24.9 | 45.0 | 62.0 | 25.1 |
| 40.3 to 42.1 | 0.8 | 7.2 | 17.2 | 30.9 | 43.9 | 18.0 |
| 42.1 to 43.8 | 0.9 | 7.6 | 18.9 | 35.1 | 46.5 | 19.1 |
| 43.8 to 45.6 | 0.8 | 5.0 | 13.5 | 24.3 | 33.7 | 13.3 |
| 45.6 to 47.3 | 1.1 | 6.6 | 17.7 | 30.8 | 46.0 | 17.2 |
| 47.3 to 49.1 | 0.9 | 4.9 | 13.3 | 22.2 | 34.4 | 12.6 |
| 49.1 to 50.8 | 1.1 | 6.0 | 15.8 | 25.6 | 42.0 | 15.1 |
| 50.8 to 52.6 | 0.9 | 4.6 | 13.1 | 21.6 | 33.6 | 11.8 |
| 52.6 to 54.3 | 0.8 | 4.0 | 10.2 | 17.3 | 27.6 | 9.8 |
| 54.3 to 56.1 | 0.7 | 2.9 | 8.8 | 12.2 | 22.2 | 7.8 |
| 56.1 to 57.9 | 0.9 | 3.8 | 10.8 | 16.9 | 29.4 | 9.7 |
| 57.9 to 59.6 | 0.8 | 2.8 | 8.4 | 12.5 | 21.1 | 7.1 |
| 59.6 to 61.4 | 0.6 | 2.2 | 6.4 | 9.9 | 16.7 | 5.7 |
| 61.4 to 63.1 | 0.9 | 3.2 | 8.7 | 13.8 | 23.6 | 7.9 |
| 63.1 to 64.9 | 0.8 | 2.5 | 7.8 | 10.7 | 18.2 | 6.4 |
| 64.9 to 66.6 | 0.7 | 2.0 | 5.9 | 8.5 | 15.3 | 5.1 |
| 66.6 to 68.4 | 0.2 | 0.9 | 2.2 | 3.1 | 5.5 | 1.9 |

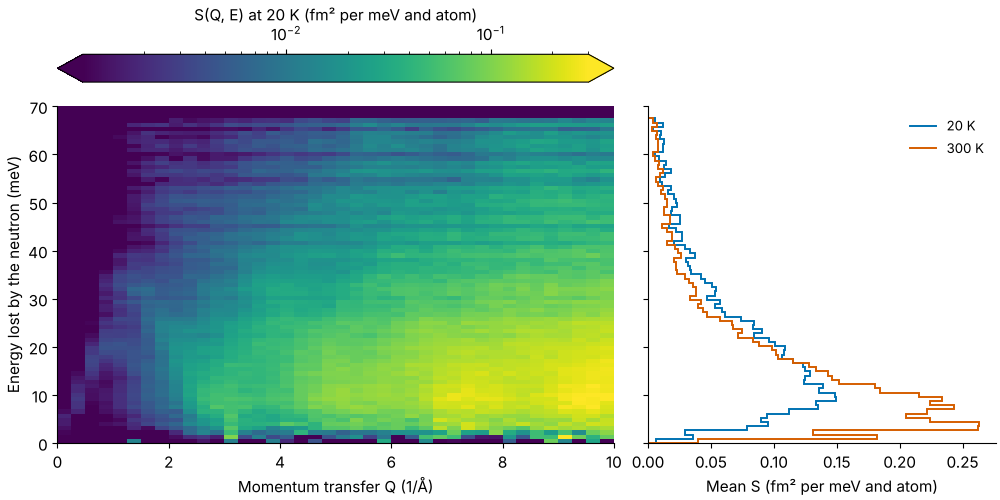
The coherent one-phonon scattering by a powder of S73 at 20 K (left, on a logarithmic scale), and its mean over Q from 2 to 10 1/Å at two temperatures (right). The speckle comes from sampling 100 vectors in each shell of Q.

These are the peaks of the mean spectrum at 20 K. A peak is a bin, 0.88 meV wide, that stands over three combined standard errors above the dip between it and any higher one. The search starts after the first bin that lies wholly above 0.1 THz, and at most the ten highest are listed.

| Energy (meV) | THz | S (fm² per meV and atom) | Standard error of S over ten batches of directions |
| --- | --- | --- | --- |
| 9.2 | 2.23 | 0.1498 | ±0.0012 |
| 23.2 | 5.62 | 0.0906 | ±0.0013 |
| 29.4 | 7.10 | 0.0575 | ±0.0007 |
| 32.0 | 7.74 | 0.0542 | ±0.0008 |
| 39.0 | 9.43 | 0.0375 | ±0.0007 |
| 43.4 | 10.49 | 0.0271 | ±0.0006 |
| 46.0 | 11.13 | 0.0255 | ±0.0003 |
| 49.5 | 11.98 | 0.0227 | ±0.0005 |
| 53.0 | 12.82 | 0.0182 | ±0.0002 |
| 56.5 | 13.67 | 0.0180 | ±0.0005 |

## Limits

As a test, six supercells were drawn from the harmonic phonons' own distribution of displacements, with zero-point motion. This is the rms force that the harmonic constants miss in them, as a share of the whole, at the first of 100, 300 and 600 K where it passes 40%. A large share need not shift an element's mean frequency much.

| T (K) | All atoms of S73 | F | Mg | K | Zn | Sn |
| --- | --- | --- | --- | --- | --- | --- |
| 300 | 36% | 36% | 28% | 45% | 34% | 34% |
| 600 | 61% | 60% | 41% | 77% | 52% | 44% |

The bars cover the sampling alone. Incoherent scattering, absorption, scattering by several phonons and the modes' widths are left out, as is which Q and E an instrument can reach. In S73 61% of the rms force at 600 K isn't harmonic, so its values at that temperature and above are rough. For K in S73 45% of the rms force isn't harmonic at 300 K, so that element's motion is rough from there. No separate long-range electric term is added to the phonons, so the splitting of longitudinal from transverse optical modes is missing at Γ and rough near it.
